# The statistical mechanics of CaTi2V4O15

The nominal charges in CaTi2V4O15 are Ca +2, Ti +4, V +5 and O -2. This works out the orderings within each of its polymorphs, which polymorph is lowest at each temperature, and whether it would split into other compounds. These energies come from a learned interatomic potential, not from DFT, and are for static structures at zero pressure. Heights are in meV per atom above the lowest state that the search found. A structure is given by its space group, its conventional cell in Å and degrees, and one atom of each site, with its Wyckoff position and fractional coordinates. Wave vectors and meshes refer to the primitive cell that was calculated, which isn't always the one printed. An atom's neighbours are those within 1.2 times the distance of its nearest, with each distance scaled by the two atoms' covalent radii, and any within the sum of those radii.

## Exchanges

The energy in eV to exchange two atoms and relax, from the cheapest to the dearest exchange tried:
In S1, in a cell of 44 atoms: Ca with Ti, 1.87 to 4.74; Ca with V, 1.17 to 7.17; Ti with V, 0.11 to 1.92.
In S3, in a cell of 44 atoms: Ca with Ti, 3.18 to 3.95; Ca with V, 1.65 to 5.31; Ti with V, 0.63 to 0.88.
In S4, in a cell of 44 atoms: Ca with Ti, 3.17 to 3.54; Ca with V, 1.64 to 5.18; Ti with V, 0.61 to 0.88.
In S9, in a cell of 44 atoms: Ca with Ti, 2.32 to 4.82; Ca with V, 0.30 to 6.77; Ti with V, 0.08 to 1.17.
In S12, in a cell of 44 atoms: Ca with Ti, 1.83 to 2.03; Ca with V, 2.16 to 5.37; Ti with V, 1.05 to 1.57.
In S18, in a cell of 44 atoms: Ca with Ti, 1.57 to 4.75; Ca with V, 1.78 to 6.83; Ti with V, 0.34 to 0.78.

## Framework F1

Framework F1 was taken from state S1. In its cell of 44 atoms, Ti and V share sites, which gives 495 arrangements. With the shared sites taken as alike it has space group C2/m, and 4 symmetry operations map the cell on itself. Symmetry leaves 255 distinct ones, and all were relaxed.

At 300 K, kT = 0.02585 eV. For F1, the 10 largest terms g exp(−ΔE/kT), with ΔE in eV for the cell of 44 atoms above its lowest ordering, and g the number of arrangements that an ordering stands for:
1 × exp(−0.0000/0.02585) = 1
1 × exp(−0.0161/0.02585) = 0.5364
2 × exp(−0.1118/0.02585) = 0.02643
2 × exp(−0.1589/0.02585) = 0.004284
1 × exp(−0.2070/0.02585) = 0.0003328
2 × exp(−0.3281/0.02585) = 6.153e-06
2 × exp(−0.3724/0.02585) = 1.108e-06
2 × exp(−0.3894/0.02585) = 5.737e-07
2 × exp(−0.3912/0.02585) = 5.359e-07
2 × exp(−0.3951/0.02585) = 4.606e-07
The other 245 orderings add 8.162e-07.
Z = 1.567, so F = −kT ln Z = -0.0116 eV for the cell, or -0.26 meV/atom. The mean ΔE is 0.0079 eV, so S = ln Z + ⟨ΔE⟩/kT = 0.449 + 0.305 = 0.754 k for the cell, against ln 495 = 6.204 k for a random arrangement.

The lowest ordering of F1:
C2/m; a 15.030, b 3.650, c 20.867, α 90.0, β 99.3, γ 90.0
Ca 4i 0.706 0.500 0.113
Ti 4i 0.715 0.500 0.380
Ti 4i 0.516 0.500 0.363
V 4i 0.890 0.000 0.063
V 4i 0.883 0.500 0.275
V 4i 0.839 0.000 0.475
V 4i 0.521 0.000 0.154
O 4i 0.741 0.000 0.400
O 4i 0.928 0.000 0.441
O 4i 0.801 0.500 0.471
O 4i 0.633 0.000 0.152
O 4i 0.919 0.000 0.288
O 4i 0.783 0.000 0.076
O 4i 0.917 0.500 0.084
O 4i 0.614 0.500 0.321
O 4i 0.500 0.500 0.130
O 4i 0.618 0.500 0.441
O 4i 0.608 0.500 0.015
O 4i 0.504 0.000 0.229
O 4i 0.803 0.500 0.323
O 4i 0.823 0.500 0.203
O 4i 0.990 0.500 0.363
Ca has 6 O at 2.32–2.36 Å; Ti has 5 or 6 O at 1.79–2.12 Å, not counting any longer bonds; V has 4 or 5 O at 1.61–1.98 Å, not counting any longer bonds; Ti–Ti contacts of 2.95 Å.
Volume 12.84 Å³/atom. Energy 0.0 meV/atom.

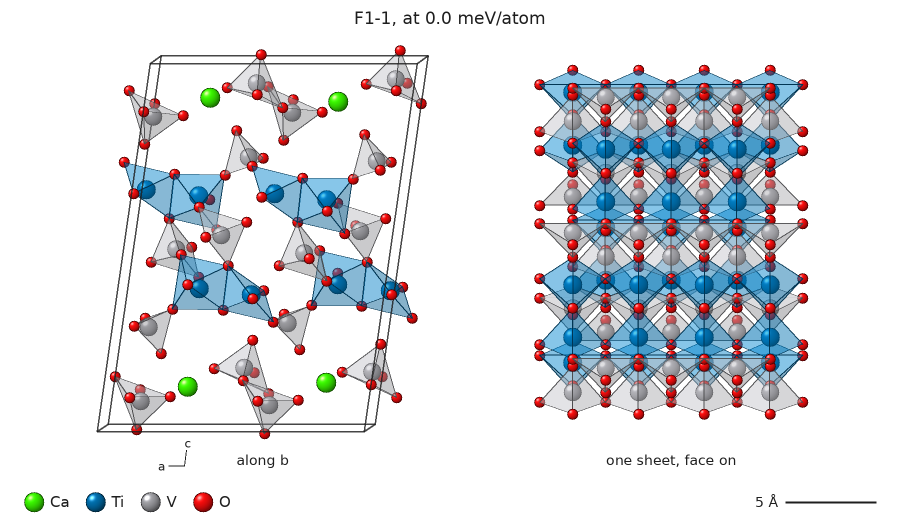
F1-1, at 0.0 meV/atom, seen along b (left) and as one sheet, face on (right), with its conventional cell outlined. Polyhedra are drawn round Ti and V, and the bonds of Ca are left out.

The special quasirandom structure of F1, relaxed:
P1; a 3.705, b 7.410, c 20.694, α 96.6, β 90.5, γ 104.4
Ca 0.775 0.559 0.904
Ca 0.235 0.455 0.098
Ti 0.154 0.317 0.527
Ti 0.781 0.557 0.620
Ti 0.920 0.844 0.050
Ti 0.211 0.456 0.379
V 0.072 0.148 0.947
V 0.596 0.215 0.734
V 0.460 0.934 0.845
V 0.914 0.971 0.636
V 0.828 0.672 0.477
V 0.434 0.800 0.267
V 0.086 0.057 0.364
V 0.583 0.065 0.154
O 0.252 0.509 0.606
O 0.061 0.121 0.568
O 0.694 0.398 0.531
O 0.346 0.706 0.852
O 0.061 0.145 0.710
O 0.184 0.375 0.932
O 0.546 0.100 0.927
O 0.884 0.772 0.677
O 0.993 0.999 0.858
O 0.867 0.762 0.560
O 0.915 0.837 0.966
O 0.472 0.964 0.766
O 0.681 0.380 0.683
O 0.655 0.334 0.805
O 0.485 0.989 0.636
O 0.011 0.017 0.147
O 0.805 0.601 0.061
O 0.451 0.904 0.076
O 0.133 0.232 0.317
O 0.924 0.850 0.294
O 0.920 0.854 0.439
O 0.725 0.479 0.402
O 0.660 0.291 0.145
O 0.288 0.596 0.472
O 0.086 0.169 0.028
O 0.102 0.220 0.436
O 0.292 0.627 0.326
O 0.498 0.024 0.235
O 0.504 0.011 0.366
O 0.381 0.660 0.201
Ca has 6 O at 2.24–2.46 Å; Ti has 5 or 6 O at 1.73–2.21 Å, not counting any longer bonds; V has 5 or 6 O at 1.60–2.10 Å, not counting any longer bonds; Ti–V contacts of 2.85–2.96 Å.
Volume 12.41 Å³/atom. Energy +43.6 meV/atom.

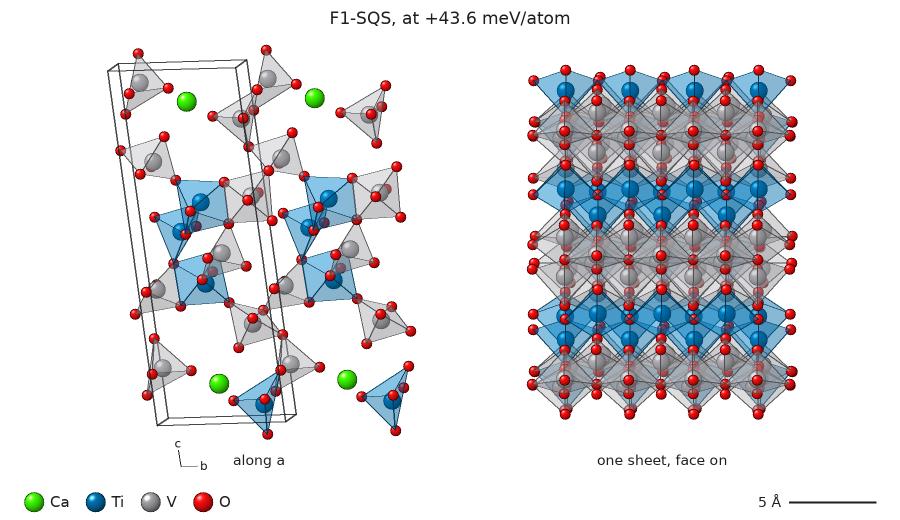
F1-SQS, at +43.6 meV/atom, seen along a (left) and as one sheet, face on (right), with its conventional cell outlined. Polyhedra are drawn round Ti and V, and the bonds of Ca are left out.

## Framework F2

Framework F2 was taken from state S9. In its cell of 44 atoms, Ti and V share sites, which gives 495 arrangements. With the shared sites taken as alike it has space group C2/m, and 4 symmetry operations map the cell on itself. Symmetry leaves 255 distinct ones, and all were relaxed.

At 300 K, kT = 0.02585 eV. For F2, the 10 largest terms g exp(−ΔE/kT), with ΔE in eV for the cell of 44 atoms above its lowest ordering, and g the number of arrangements that an ordering stands for:
1 × exp(−0.0000/0.02585) = 1
1 × exp(−0.0398/0.02585) = 0.2147
2 × exp(−0.1234/0.02585) = 0.01692
2 × exp(−0.2585/0.02585) = 9.087e-05
2 × exp(−0.4087/0.02585) = 2.727e-07
1 × exp(−0.4176/0.02585) = 9.667e-08
2 × exp(−0.4459/0.02585) = 6.45e-08
2 × exp(−0.4546/0.02585) = 4.613e-08
2 × exp(−0.4631/0.02585) = 3.327e-08
2 × exp(−0.5040/0.02585) = 6.833e-09
The other 245 orderings add 2.021e-08.
Z = 1.232, so F = −kT ln Z = -0.0054 eV for the cell, or -0.12 meV/atom. The mean ΔE is 0.0086 eV, so S = ln Z + ⟨ΔE⟩/kT = 0.208 + 0.334 = 0.543 k for the cell, against ln 495 = 6.204 k for a random arrangement.

At 900 K, kT = 0.07756 eV. For F2, the 10 largest terms g exp(−ΔE/kT), with ΔE in eV for the cell of 44 atoms above its lowest ordering, and g the number of arrangements that an ordering stands for:
1 × exp(−0.0000/0.07756) = 1
1 × exp(−0.0398/0.07756) = 0.5988
2 × exp(−0.1234/0.07756) = 0.4075
2 × exp(−0.2585/0.07756) = 0.07137
2 × exp(−0.4087/0.07756) = 0.01029
2 × exp(−0.4459/0.07756) = 0.006366
2 × exp(−0.4546/0.07756) = 0.005693
2 × exp(−0.4631/0.07756) = 0.005105
1 × exp(−0.4176/0.07756) = 0.00459
2 × exp(−0.5040/0.07756) = 0.003012
The other 245 orderings add 0.01639.
Z = 2.129, so F = −kT ln Z = -0.0586 eV for the cell, or -1.33 meV/atom. The mean ΔE is 0.0550 eV, so S = ln Z + ⟨ΔE⟩/kT = 0.756 + 0.709 = 1.464 k for the cell, against ln 495 = 6.204 k for a random arrangement.

For F2 against temperature: the mean energy and the free energy of the arrangements (meV/atom above the lowest state, without vibrations), their entropy and heat capacity (k per atom), the lowest ordering's share, and the Warren–Cowley parameters of nearest shared sites (Ti-V), which are negative where unlike neighbours are commoner than by chance. Where the atoms' sizes differ much, that shell can miss the longer bonds, and since the parameters are normalised by the overall composition they can then pass their usual bounds. An ordering's symmetry copies count as arrangements here. A random arrangement's entropy is 0.141 k per atom.
100 K: E +4.7, F +4.7, S 0.001, C 0.005, lowest 99%, α -0.13
200 K: E +4.8, F +4.6, S 0.007, C 0.011, lowest 91%, α -0.14
300 K: E +4.9, F +4.6, S 0.012, C 0.014, lowest 81%, α -0.17
450 K: E +5.1, F +4.4, S 0.019, C 0.017, lowest 69%, α -0.19
600 K: E +5.3, F +4.1, S 0.024, C 0.019, lowest 60%, α -0.20
750 K: E +5.6, F +3.7, S 0.028, C 0.024, lowest 53%, α -0.20
900 K: E +5.9, F +3.3, S 0.033, C 0.031, lowest 47%, α -0.19
1050 K: E +6.4, F +2.9, S 0.039, C 0.039, lowest 42%, α -0.18
1200 K: E +6.9, F +2.3, S 0.044, C 0.046, lowest 37%, α -0.17
1500 K: E +8.2, F +1.1, S 0.055, C 0.053, lowest 29%, α -0.14
1800 K: E +9.6, F -0.5, S 0.065, C 0.055, lowest 23%, α -0.12

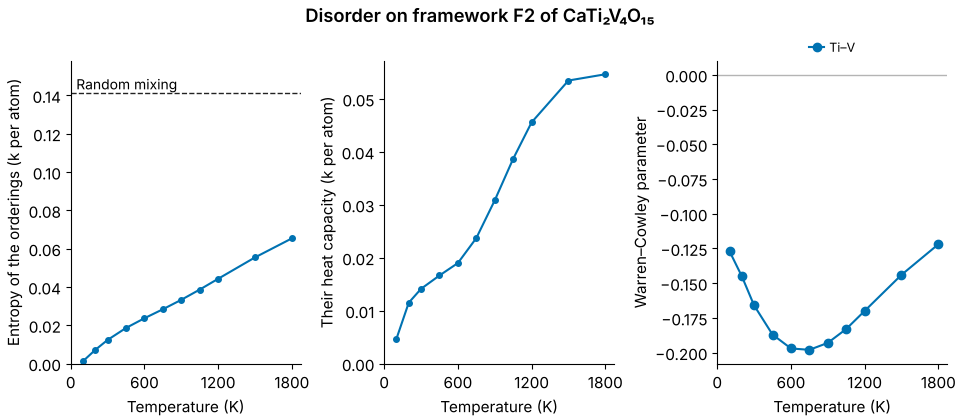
The orderings of framework F2 in equilibrium, without vibrations. Their entropy is 0.012 k per atom at 300 K and 0.033 at 900 K, against 0.141 for random mixing. A negative Warren–Cowley parameter means that unlike neighbours are commoner than by chance.

The lowest ordering of F2:
C2/m; a 15.017, b 3.624, c 22.966, α 90.0, β 119.2, γ 90.0
Ca 4i 0.996 0.500 0.603
Ti 4i 0.150 0.500 0.875
Ti 4i 0.442 0.000 0.859
V 4i 0.177 0.000 0.558
V 4i 0.260 0.500 0.768
V 4i 0.327 0.000 0.975
V 4i 0.358 0.500 0.650
O 4i 0.188 0.000 0.897
O 4i 0.397 0.000 0.940
O 4i 0.285 0.500 0.970
O 4i 0.978 0.000 0.663
O 4i 0.304 0.000 0.781
O 4i 0.082 0.000 0.575
O 4i 0.330 0.000 0.619
O 4i 0.516 0.000 0.816
O 4i 0.215 0.500 0.577
O 4i 0.586 0.000 0.939
O 4i 0.874 0.000 0.524
O 4i 0.361 0.500 0.722
O 4i 0.203 0.500 0.815
O 4i 0.164 0.500 0.693
O 4i 0.414 0.500 0.859
Ca has 8 O at 2.36–2.69 Å; Ti has 5 or 6 O at 1.79–2.13 Å, not counting any longer bonds; V has 4 or 5 O at 1.61–2.02 Å, not counting any longer bonds; Ti–Ti contacts of 2.95–2.96 Å.
Volume 12.39 Å³/atom. Energy +4.7 meV/atom.

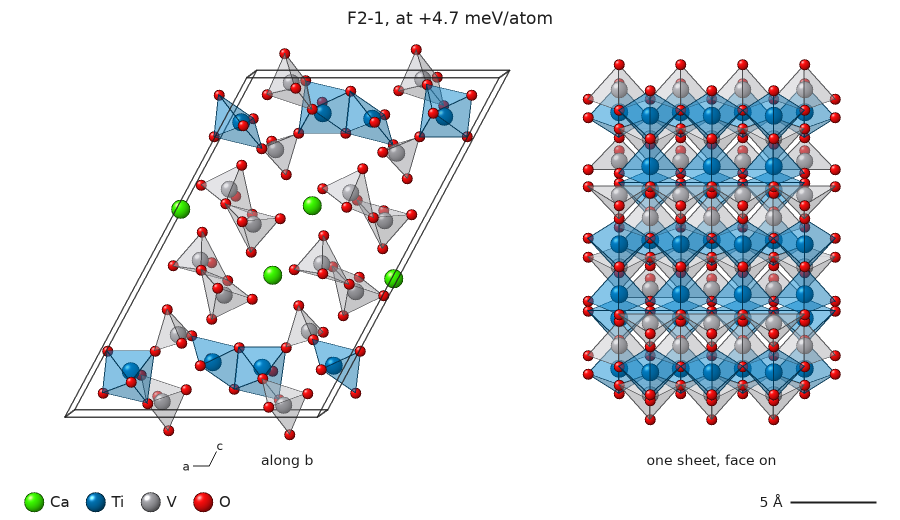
F2-1, at +4.7 meV/atom, seen along b (left) and as one sheet, face on (right), with its conventional cell outlined. Polyhedra are drawn round Ti and V, and the bonds of Ca are left out.

The special quasirandom structure of F2, relaxed:
P1; a 3.687, b 7.643, c 20.259, α 97.3, β 95.0, γ 103.9
Ca 0.997 0.900 0.593
Ca 0.973 0.067 0.395
Ti 0.680 0.308 0.553
Ti 0.841 0.191 0.968
Ti 0.172 0.941 0.875
Ti 0.630 0.392 0.377
V 0.263 0.271 0.761
V 0.360 0.573 0.648
V 0.888 0.530 0.860
V 0.188 0.841 0.025
V 0.707 0.670 0.242
V 0.343 0.698 0.447
V 0.848 0.055 0.126
V 0.984 0.448 0.136
O 0.699 0.984 0.892
O 0.920 0.381 0.928
O 0.298 0.108 0.967
O 0.479 0.799 0.664
O 0.815 0.348 0.787
O 0.581 0.089 0.574
O 0.836 0.552 0.622
O 0.030 0.722 0.818
O 0.222 0.370 0.575
O 0.093 0.745 0.941
O 0.369 0.719 0.530
O 0.359 0.496 0.723
O 0.225 0.123 0.819
O 0.155 0.134 0.693
O 0.444 0.519 0.862
O 0.169 0.459 0.388
O 0.405 0.906 0.425
O 0.792 0.662 0.433
O 0.952 0.265 0.184
O 0.178 0.644 0.208
O 0.118 0.670 0.065
O 0.326 0.047 0.102
O 0.498 0.173 0.335
O 0.731 0.922 0.032
O 0.625 0.288 0.462
O 0.941 0.302 0.061
O 0.787 0.895 0.171
O 0.642 0.500 0.285
O 0.563 0.491 0.138
O 0.819 0.849 0.298
Ca has 7 or 8 O at 2.32–2.73 Å; Ti has 5 or 6 O at 1.71–2.15 Å, not counting any longer bonds; V has 4 to 6 O at 1.58–2.11 Å, not counting any longer bonds; V–V contacts of 2.90 Å.
Volume 12.40 Å³/atom. Energy +63.3 meV/atom.

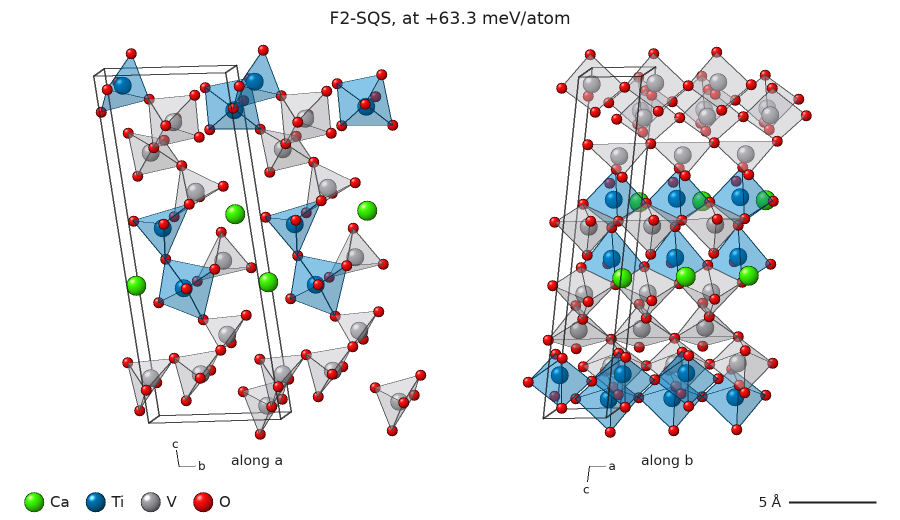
F2-SQS, at +63.3 meV/atom, seen along a (left) and along b (right), with its conventional cell outlined. Polyhedra are drawn round Ti and V, and the bonds of Ca are left out.

## Framework F3

Framework F3 was taken from state S18. In its cell of 44 atoms, Ti and V share sites, which gives 495 arrangements. With the shared sites taken as alike it has space group C2/m, and 4 symmetry operations map the cell on itself. Symmetry leaves 135 distinct ones, and all were relaxed.

At 300 K, kT = 0.02585 eV. For F3, the 10 largest terms g exp(−ΔE/kT), with ΔE in eV for the cell of 44 atoms above its lowest ordering, and g the number of arrangements that an ordering stands for:
1 × exp(−0.0000/0.02585) = 1
4 × exp(−0.3676/0.02585) = 2.669e-06
4 × exp(−0.4646/0.02585) = 6.269e-08
4 × exp(−0.6333/0.02585) = 9.188e-11
4 × exp(−0.7053/0.02585) = 5.665e-12
4 × exp(−0.7186/0.02585) = 3.388e-12
2 × exp(−0.7068/0.02585) = 2.678e-12
2 × exp(−0.7176/0.02585) = 1.762e-12
4 × exp(−0.7775/0.02585) = 3.475e-13
4 × exp(−0.8314/0.02585) = 4.32e-14
The other 125 orderings add 3.464e-14.
Z = 1, so F = −kT ln Z = 0.0000 eV for the cell, or 0.00 meV/atom. The mean ΔE is 0.0000 eV, so S = ln Z + ⟨ΔE⟩/kT = 0.000 + 0.000 = 0.000 k for the cell, against ln 495 = 6.204 k for a random arrangement.

At 900 K, kT = 0.07756 eV. For F3, the 10 largest terms g exp(−ΔE/kT), with ΔE in eV for the cell of 44 atoms above its lowest ordering, and g the number of arrangements that an ordering stands for:
1 × exp(−0.0000/0.07756) = 1
4 × exp(−0.3676/0.07756) = 0.03495
4 × exp(−0.4646/0.07756) = 0.01001
4 × exp(−0.6333/0.07756) = 0.001137
4 × exp(−0.7053/0.07756) = 0.0004492
4 × exp(−0.7186/0.07756) = 0.0003785
2 × exp(−0.7068/0.07756) = 0.0002204
2 × exp(−0.7176/0.07756) = 0.0001917
4 × exp(−0.7775/0.07756) = 0.0001772
4 × exp(−0.8314/0.07756) = 8.842e-05
The other 125 orderings add 0.0003277.
Z = 1.048, so F = −kT ln Z = -0.0036 eV for the cell, or -0.08 meV/atom. The mean ΔE is 0.0187 eV, so S = ln Z + ⟨ΔE⟩/kT = 0.047 + 0.241 = 0.288 k for the cell, against ln 495 = 6.204 k for a random arrangement.

For F3 against temperature: the mean energy and the free energy of the arrangements (meV/atom above the lowest state, without vibrations), their entropy and heat capacity (k per atom), the lowest ordering's share, and the Warren–Cowley parameters of nearest shared sites (Ti-V), which are negative where unlike neighbours are commoner than by chance. Where the atoms' sizes differ much, that shell can miss the longer bonds, and since the parameters are normalised by the overall composition they can then pass their usual bounds. An ordering's symmetry copies count as arrangements here. A random arrangement's entropy is 0.141 k per atom.
100 K: E +1.0, F +1.0, S 0.000, C 0.000, lowest 100%, α 0.44
200 K: E +1.0, F +1.0, S 0.000, C 0.000, lowest 100%, α 0.44
300 K: E +1.0, F +1.0, S 0.000, C 0.000, lowest 100%, α 0.44
450 K: E +1.0, F +1.0, S 0.000, C 0.001, lowest 100%, α 0.44
600 K: E +1.0, F +1.0, S 0.001, C 0.005, lowest 100%, α 0.44
750 K: E +1.1, F +0.9, S 0.003, C 0.014, lowest 98%, α 0.43
900 K: E +1.4, F +0.9, S 0.007, C 0.029, lowest 95%, α 0.42
1050 K: E +1.9, F +0.8, S 0.012, C 0.047, lowest 91%, α 0.41
1200 K: E +2.6, F +0.6, S 0.020, C 0.066, lowest 84%, α 0.38
1500 K: E +4.8, F -0.2, S 0.038, C 0.098, lowest 67%, α 0.32
1800 K: E +7.5, F -1.4, S 0.058, C 0.109, lowest 51%, α 0.25

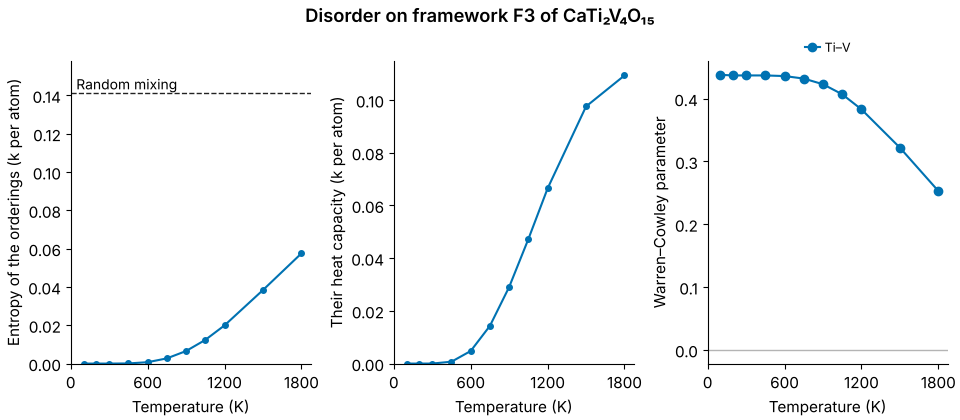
The orderings of framework F3 in equilibrium, without vibrations. Their entropy is 0.000 k per atom at 300 K and 0.007 at 900 K, against 0.141 for random mixing. A negative Warren–Cowley parameter means that unlike neighbours are commoner than by chance.

The lowest ordering of F3:
P-1; a 5.095, b 7.278, c 15.302, α 95.2, β 92.5, γ 109.6
Ca 2i 0.728 0.261 0.509
Ti 2i 0.991 0.317 0.943
Ti 2i 0.490 0.818 0.943
V 2i 0.754 0.339 0.771
V 2i 0.226 0.134 0.645
V 2i 0.753 0.158 0.225
V 2i 0.729 0.643 0.644
O 2i 0.456 0.716 0.633
O 2i 0.541 0.374 0.663
O 2i 0.708 0.942 0.455
O 2i 0.983 0.731 0.182
O 2i 0.532 0.911 0.261
O 2i 0.827 0.407 0.047
O 2i 0.643 0.405 0.861
O 2i 0.250 0.251 0.000
O 2i 0.964 0.592 0.739
O 2i 0.976 0.229 0.634
O 2i 0.010 0.889 0.679
O 2i 0.178 0.401 0.456
O 2i 0.490 0.233 0.182
O 2i 0.327 0.907 0.048
O 2i 0.146 0.908 0.867
Ca has 7 O at 2.33–2.75 Å; Ti has 5 O at 1.78–2.00 Å, not counting any longer bonds; V has 5 O at 1.61–2.02 Å, not counting any longer bonds; Ti–Ti contacts of 3.01–3.02 Å; Ti–V contacts of 2.86–2.88 Å.
Volume 12.06 Å³/atom. Energy +1.0 meV/atom.

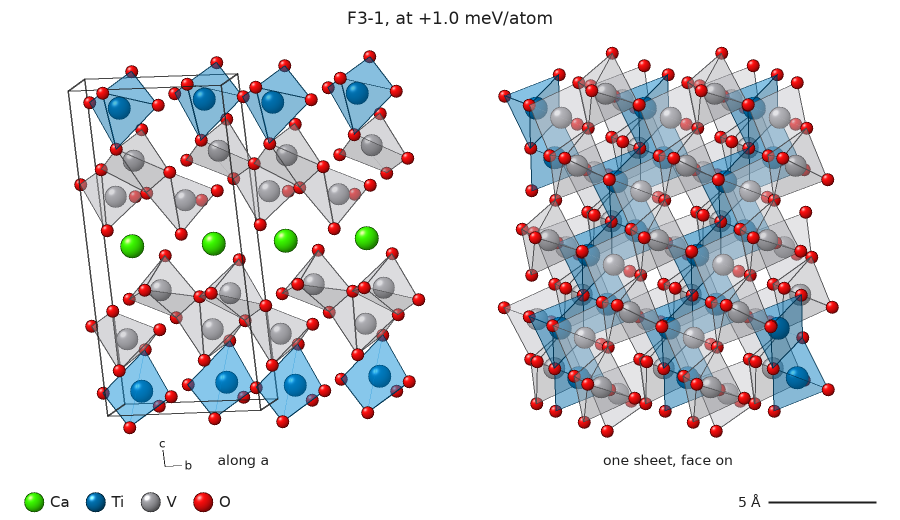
F3-1, at +1.0 meV/atom, seen along a (left) and as one sheet, face on (right), with its conventional cell outlined. Polyhedra are drawn round Ti and V, and the bonds of Ca are left out.

The special quasirandom structure of F3, relaxed:
P1; a 5.063, b 7.315, c 14.907, α 82.7, β 89.9, γ 71.1
Ca 0.875 0.680 0.494
Ca 0.362 0.177 0.491
Ti 0.601 0.721 0.080
Ti 0.400 0.571 0.336
Ti 0.564 0.068 0.945
Ti 0.896 0.073 0.338
V 0.796 0.775 0.245
V 0.820 0.279 0.647
V 0.827 0.574 0.776
V 0.062 0.216 0.067
V 0.306 0.279 0.237
V 0.321 0.779 0.648
V 0.092 0.575 0.951
V 0.339 0.081 0.773
O 0.182 0.158 0.352
O 0.085 0.814 0.305
O 0.910 0.345 0.545
O 0.303 0.503 0.443
O 0.054 0.696 0.640
O 0.115 0.035 0.676
O 0.607 0.145 0.818
O 0.060 0.328 0.742
O 0.769 0.815 0.956
O 0.879 0.801 0.132
O 0.237 0.011 0.871
O 0.369 0.994 0.048
O 0.319 0.649 0.000
O 0.523 0.667 0.194
O 0.593 0.002 0.255
O 0.684 0.661 0.357
O 0.592 0.315 0.302
O 0.408 0.839 0.545
O 0.804 0.008 0.447
O 0.557 0.193 0.635
O 0.611 0.532 0.677
O 0.096 0.641 0.830
O 0.558 0.825 0.743
O 0.252 0.320 0.956
O 0.385 0.304 0.130
O 0.705 0.498 0.866
O 0.884 0.491 0.047
O 0.822 0.156 0.011
O 0.017 0.169 0.179
O 0.095 0.502 0.254
Ca has 6 O at 2.30–2.44 Å; Ti has 5 or 6 O at 1.73–2.21 Å (uncounted ones from 2.30); V has 5 or 6 O at 1.59–2.12 Å (uncounted ones from 2.19); Ti–V contacts of 2.77–2.91 Å; Ti–Ti contacts of 2.99 Å.
Volume 11.77 Å³/atom. Energy +36.6 meV/atom.

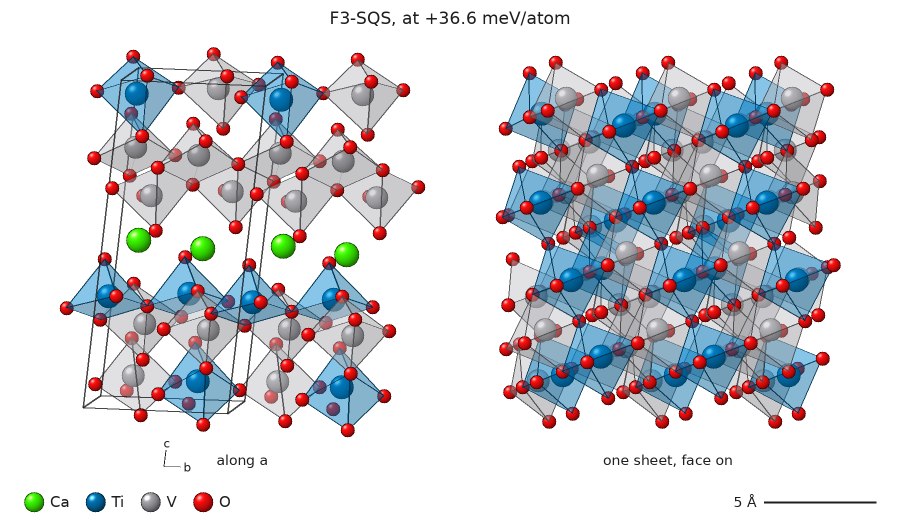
F3-SQS, at +36.6 meV/atom, seen along a (left) and as one sheet, face on (right), with its conventional cell outlined. Polyhedra are drawn round Ti and V, and the bonds of Ca are left out.

## Competing phases

207 phases of these elements were relaxed in the same potential. They are known or predicted structures, some with an element swapped. The lowest mixture of them with the composition CaTi2V4O15, by shares of the atoms, with formation energies in eV per atom:
0.4091 of CaV2O6 (C2/m), -2.6761
0.3182 of V2O5 (Pmmn), -2.2853
0.2727 of TiO2 (Pbcn), -3.2258
The mixture's formation energy is -2.7017 and that of the lowest state of CaTi2V4O15 is -2.6783 eV per atom, so the crystal lies 23.4 meV/atom above the mixture at 0 K, without zero-point energy. At 0 K in this potential, CaTi2V4O15 is unstable against decomposition into CaV2O6, V2O5 and TiO2. A competing phase that the list lacks would raise that height.

Other phases, with the space group that each started in, its formation energy in eV per atom and its height in meV per atom above that mixture's plane, which isn't unique, as the mixture has fewer phases than elements:
V3O7 (C2/c) -2.345, 0
TiO2 (Pbca) -3.225, +1
TiO2 (I41/amd) -3.223, +2
V3O7 (I4/mmm) -2.340, +6
V2O5 (P21/m) -2.278, +7
TiO2 (C2/m) -3.218, +8
V4O9 (Pnma) -2.368, +10
V6O13 (C2/m) -2.397, +15
V6O13 (P21/c) -2.397, +15
TiVO4 (C2/m) -2.841, +15
V3O7 (Pmmn) -2.328, +18
V6O13 (Fmmm) -2.391, +21
Ca2V2O7 (P-1) -2.901, +23
Ti2VO6 (P42/mnm) -2.947, +32
CaV4O9 (P4/n) -2.674, +35
TiV2O7 (Pa-3) -2.531, +37
Ca2V3O9 (P21) -2.792, +39
TiVO4 (I41md) -2.817, +39
CaV4O10 (Pmm2) -2.559, +41
CaV3O7 (Pnma) -2.726, +43
V2O5 (Pnma) -2.242, +44
VO2 (P21/c) -2.441, +45
CaV3O7 (Pmmn) -2.723, +46
CaV2O6 (C222) -2.630, +46
TiVO4 (Cmmm) -2.810, +46
CaV3O8 (C2/m) -2.582, +47
Ca2V3O9 (P1) -2.782, +48
TiVO4 (C2221) -2.807, +49
VO2 (P42/mnm) -2.432, +53
TiV3O8 (Cm) -2.617, +54
V5O12 (P1) -2.261, +59
CaV2O5 (Pmmn) -2.811, +65
CaV3O8 (P21/m) -2.562, +67
V9O17 (P-1) -2.468, +72
V9O17 (P-1) -2.467, +73
V8O15 (P-1) -2.472, +74
CaV2O6 (Pmn21) -2.599, +78
V5O12 (P21/c) -2.242, +79
V7O13 (P-1) -2.475, +81
V5O12 (C2) -2.238, +83
V6O11 (P-1) -2.483, +85
CaTi4O9 (Pmmn) -3.256, +86
CaTi2O5 (Pbam) -3.344, +87
V6O11 (P-1) -2.481, +87
Ca2Ti7O16 (R-3) -3.265, +92
V5O9 (P-1) -2.494, +92
V5O9 (P-1) -2.493, +93
CaV4O10 (Amm2) -2.504, +96
CaTi2O5 (Pmmn) -3.326, +104
Ti9O17 (P-1) -3.200, +109
V4O7 (P-1) -2.503, +110
V5O12 (C2) -2.208, +112
Ca2Ti3O8 (C2/m) -3.364, +114
Ca3V2O8 (R-3m) -2.982, +115
CaV4O9 (P2/c) -2.587, +122
CaTi2O5 (C2) -3.308, +122
Ti8O15 (P-1) -3.197, +122
CaV2O5 (Cmcm) -2.743, +132
Ti7O13 (P-1) -3.193, +140
CaTiO3 (Pnma) -3.413, +140
CaV8O16 (P1) -2.526, +141
V3O5 (P21/c) -2.520, +141
V3O5 (C2/c) -2.520, +141
V3O5 (C2/c) -2.519, +142
Ca2V3O8 (C2/m) -2.823, +142
Ca10V6O25 (P3) -3.000, +143
V6O11 (Cmcm) -2.424, +144
CaTiO3 (Cmcm) -3.402, +151
VO3 (C2/m) -1.978, +157
Ca10V6O25 (P-3) -2.981, +162
Ca5V3O13 (P63/m) -2.931, +164
Ti6O11 (P-1) -3.187, +165
Ca2TiVO6 (P21/c) -3.165, +166
CaVO3 (Pnma) -2.931, +178
CaVO3 (P21/c) -2.931, +178
Ti6O11 (C2/m) -3.169, +183
Ca5V3O14 (P63/m) -2.820, +183
Ca5V3O12 (Pnma) -3.011, +184
Ti5O9 (P-1) -3.177, +202
CaVO3 (Pm-3m) -2.903, +206
Ca4Ti3O10 (Pbca) -3.389, +222
Ca2V2O9 (P-1) -2.408, +234
Ti2VO5 (C2/c) -2.980, +236
CaV4O8 (Cm) -2.594, +239
V2O3 (C2/c) -2.523, +244
V2O3 (Ia-3) -2.516, +250
CaV4O8 (R-3m) -2.581, +253
Ca2Ti6O13 (C2/m) -3.229, +255
Ca3Ti2O7 (Cmc21) -3.379, +256
Ti4O7 (P-1) -3.162, +259
V5O8 (C2/m) -2.442, +259
Ca4Ti3O10 (I4/mmm) -3.349, +262
TiV15O24 (P1) -2.553, +268
Ca3V2O7 (Cmc21) -2.978, +287
TiV7O12 (P1) -2.590, +288
Ti6VO12 (R-3) -3.047, +288
Ca3Ti2O7 (I4/mmm) -3.346, +289
CaTi11O20 (P-1) -3.187, +291
Ca3V2O7 (Cmcm) -2.973, +292
Ca3V2O7 (I4/mmm) -2.964, +301
CaV2O4 (Pnma) -2.805, +327
V2O3 (C2/m) -2.439, +328
Ca2TiO4 (Pnma) -3.361, +332
Ti4O7 (P-1) -3.085, +335
CaV2O4 (Cmcm) -2.788, +343
Ca2TiO4 (Pbca) -3.349, +344
CaV2O4 (Cmcm) -2.787, +344
CaV7O12 (Im-3) -2.498, +354
Ti3O5 (C2/m) -3.138, +356
Ti13O22 (Cmce) -3.114, +357
Ti3O5 (C2/c) -3.135, +359
Ca2VO4 (I41/acd) -3.015, +361
Ca2TiO4 (I4/mmm) -3.331, +362
Ca2TiO4 (Pbam) -3.327, +366
Ti3O5 (C2/m) -3.123, +371
TiVO3 (R3c) -2.839, +371
Ca2VO4 (I4/mmm) -3.004, +372
TiVO3 (R-3) -2.835, +375
Ti3O5 (Cmcm) -3.113, +380
TiVO3 (P1) -2.828, +383
Ca2VO4 (P21/c) -2.981, +395
CaV2O4 (I41/amd) -2.724, +408
Ti11O18 (P1) -3.108, +413
Ca4Ti4O11 (P1) -3.255, +428
Ti4V2O9 (P-3c1) -2.926, +432
Ti8O13 (R-3) -3.089, +443
Ti5O8 (P1) -3.105, +451
Ti19O30 (P1) -3.100, +476
V3O4 (Fd-3m) -2.373, +513
V3O4 (Pbcm) -2.364, +523
Ti15VO24 (P1) -3.061, +538
Ti2O3 (Pnma) -3.106, +549
Ca2V2O5 (Pbam) -2.776, +558
Ti2O3 (R-3c) -3.094, +561
CaTi2O4 (Cmcm) -3.201, +565
Ti2O3 (Immm) -3.080, +575
Ca6TiO8 (Fm-3m) -3.298, +583
CaTi2O4 (Pnma) -3.181, +585
TiV2O4 (Fd-3m) -2.604, +600
CaTi2O4 (Pmmn) -3.158, +608
Ca6VO8 (Fm-3m) -3.121, +612
Ti2O3 (P21/m) -3.035, +620
TiV2O4 (P4322) -2.542, +662
Ca2Ti2O5 (P21/c) -3.145, +683
CaV5O7 (Cmcm) -2.441, +716
CaO (Fm-3m) -3.267, +777
CaO (Cmcm) -3.207, +837
CaO2 (C2/c) -2.219, +838
CaO2 (C2/c) -2.214, +843
Ca5VO6 (C2/m) -3.043, +858
Ti3O4 (I4/mmm) -2.954, +884
CaO2 (Cmcm) -2.151, +906
CaO2 (I4/mmm) -2.136, +921
Ti10O13 (C2/m) -2.934, +944
Ti4O5 (I4/m) -2.890, +1050
VO (Pm-3m) -2.125, +1062
O2 (C2/m) 0.000, +1083
O2 (P41212) 0.003, +1086
Ti6O7 (C2/m) -2.832, +1218
TiO (P-62m) -2.731, +1566
TiO (C2/m) -2.688, +1609
TiO (P-6m2) -2.659, +1638
Ti3O2 (R-3c) -2.191, +2749
Ti2O (P-3m1) -1.935, +3434
Ti2O (Pnnm) -1.930, +3439
Ti2O (Pbcn) -1.924, +3444
Ti2O (P312) -1.894, +3475
Ti5O2 (C2/c) -1.660, +4015
V8O (P42/mnm) -0.535, +4288
Ti3O (P-31c) -1.492, +4413
Ti3O (P312) -1.488, +4416
Ti3O (R32) -1.476, +4429
Ti3O (R-3c) -1.473, +4431
Ti4O (R-3) -1.191, +5035
V (Im-3m) 0.000, +5292
Ti5O (C2/c) -0.995, +5445
V (Fm-3m) 0.234, +5526
V (P63/mmc) 0.262, +5554
TiV7 (R-3m) 0.038, +5607
TiV5 (P-1) 0.042, +5703
Ti6O (P-31c) -0.873, +5721
Ti6O (P-31m) -0.865, +5728
Ti3V13 (Amm2) 0.050, +5758
TiV3 (P4/nmm) 0.041, +5887
TiV2 (I4/mmm) 0.046, +6078
TiV2 (P63/mmc) 0.087, +6119
TiV2 (P63/mmc) 0.096, +6128
TiV2 (Fd-3m) 0.107, +6139
Ca (Fm-3m) 0.000, +7005
Ca (P63/mmc) 0.002, +7007
Ca (P63/mmc) 0.002, +7008
Ca (Im-3m) 0.017, +7022
Ti (P63/mmc) 0.000, +7512
Ti (P6/mmm) 0.010, +7522
Ti (Fm-3m) 0.069, +7580

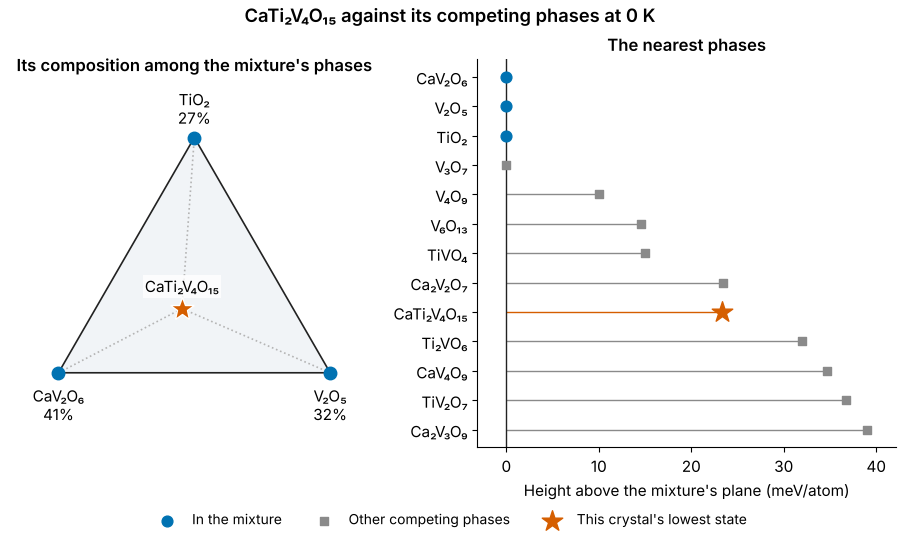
At 0 K the lowest state of CaTi2V4O15 lies 23.4 meV/atom above the lowest mixture of the competing phases that were tried, which by shares of the atoms is 41% CaV2O6, 32% V2O5 and 27% TiO2. On the right, the lowest form of each nearby phase is set against a plane through the mixture's energies. With fewer phases than elements that plane isn't unique, so the other phases' heights depend on its choice.

## The polymorphs against temperature

A polymorph is one ordered structure, or one framework with all its orderings, and states of nearly the same structure count as one. Its free energy is its static energy, with the free energy of its own orderings if it has any, plus harmonic vibrations, which for a framework are interpolated between those of up to three orderings. The symmetry copies of a framework's lowest ordering don't count as entropy in it. Polymorphs don't mix: at each temperature the crystal takes the one of lowest free energy. The harmonic estimate flatters floppy frameworks, above all when hot, and knows nothing of melting. Orderings are worked out for only a few frameworks at most, so any other polymorph has no entropy of mixing, and its free energy is an upper bound.

The polymorphs in order of free energy at 300 K, with the space group (at a tolerance of its own, so it can differ from the other tables') and the volume in Å³/atom of the lowest state, and the energy in meV per atom above the products: static, and then the free energy at 100, 300, 600 and 900 K:
F1, C2/m, 12.84: +23.4; +23.8, +23.7, +23.8, +24.1 (orderings of one framework)
F3, P-1, 12.06: +24.3; +25.8, +26.9, +29.6, +32.5 (orderings of one framework)
S12, C2, 14.28: +31.7; +29.7, +27.9, +25.0, +22.0
F2, C2/m, 12.39: +28.0; +28.6, +29.1, +29.6, +29.6 (orderings of one framework)
S40, P1, 14.24: +35.9; +34.2, +32.3, +29.4, +26.5
S26, P1, 13.38: +34.3; +34.5, +33.4, +32.5, +31.9
S24, Cm, 13.20: +33.5; +34.1, +33.7, +33.8, +34.2 (its lowest state is S23)
S34, P1, 12.90: +34.9; +34.5, +34.4, +34.6, +34.9
S37, P1, 12.58: +35.2; +35.1, +35.3, +36.2, +37.2
S68, P1, 14.28: +39.9; +37.7, +35.3, +31.7, +28.0
S35, P1, 12.35: +34.9; +35.2, +35.6, +36.9, +38.4 (its lowest state is S33)
S39, P1, 12.69: +35.5; +35.9, +36.4, +37.8, +39.4
S30, P1, 12.42: +34.7; +35.6, +36.6, +38.9, +41.2
S119, P-1, 14.71: +42.9; +41.7, +38.2, +33.6, +29.2 (its lowest state is S118; soft modes, so its free energy is rough)
S89, P1, 13.57: +40.9; +40.8, +39.2, +37.5, +36.0
S85, P1, 11.86: +40.7; +41.0, +42.5, +45.5, +48.5
S72, P1, 11.92: +40.1; +41.3, +43.0, +46.1, +49.5

Would CaTi2V4O15 split into other compounds? At each temperature in K, its lowest polymorph, that polymorph's free energy in meV per atom above the products', so that it splits where this is positive, and the reaction:
0 (static): S1, +23.4; CaTi2V4O15 → CaV2O6 + V2O5 + 2 TiO2
100: F1, +23.8; CaTi2V4O15 → V2O5 + CaV2O6 + 2 TiO2
200: F1, +23.7; CaTi2V4O15 → V2O5 + CaV2O6 + 2 TiO2
300: F1, +23.7; CaTi2V4O15 → V2O5 + CaV2O6 + 2 TiO2
450: F1, +23.6; CaTi2V4O15 → V2O5 + CaV2O6 + 2 TiO2
600: F1, +23.8; CaTi2V4O15 → V2O5 + CaV2O6 + 2 TiO2
750: S12, +23.5; CaTi2V4O15 → V2O5 + CaV2O6 + 2 TiO2
900: S12, +22.0; CaTi2V4O15 → CaV2O6 + TiO2 + TiV2O7

In this potential, at 100, 200, 300, 450, 600 and 750 K CaTi2V4O15 is unstable, and would split into CaV2O6, TiO2 and V2O5; at 900 K it is unstable, and would split into CaV2O6, TiO2 and TiV2O7. The products are the lowest mixture of the competing phases at each temperature, as ordered harmonic solids or ideal gases at 1 bar. There are no liquids, so a temperature at which a gas appears is rough. They form no solid solutions, which flatters a hot crystal. Nothing here says how fast it would split.

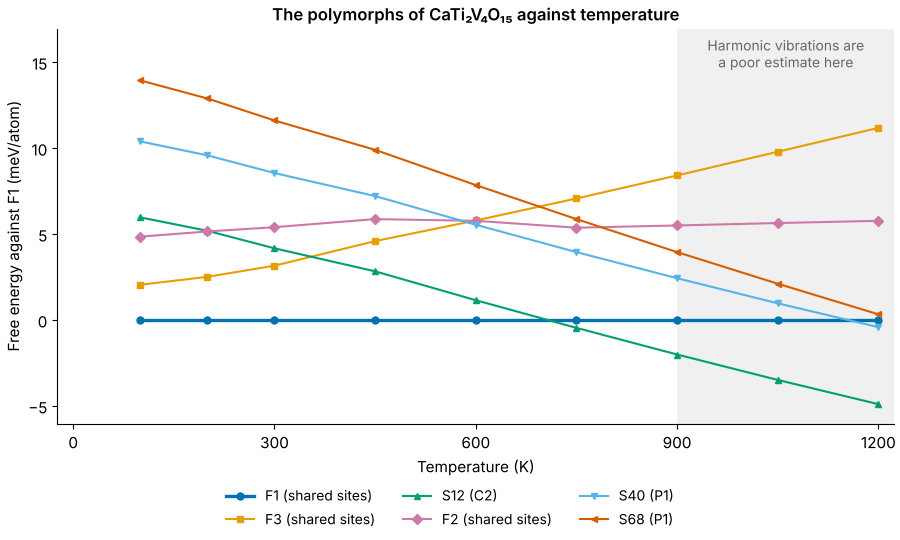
The free energies of the 6 polymorphs that come nearest to the lowest at some temperature up to 900 K, each with harmonic vibrations and any orderings of its own. The lowest is F1 from 100 to 600 K and S12 from 750 to 900 K. The next is F3 at 300 K, 3.2 meV/atom higher, and F1 at 900 K, 2.0 meV/atom higher.

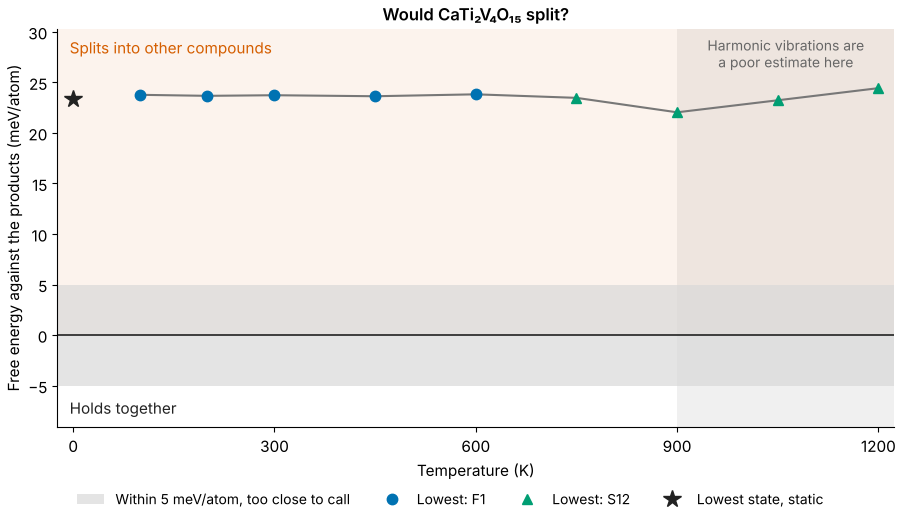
The free energy of the lowest polymorph against the lowest products at each temperature, in the learned potential with harmonic vibrations on both sides. It lies at +23.7 meV/atom at 300 K and +22.0 at 900 K. The products are CaV2O6, TiO2 and V2O5 at 300 K, and CaV2O6, TiO2 and TiV2O7 at 900 K. They form no solid solutions, and nothing is allowed to melt.
